# The orderings of MnSnN6O18 on framework F2

The nominal charges in MnSnN6O18 are Mn +4, Sn +2, N +5 and O -2. This lists ways in which its elements can be arranged on one framework, each relaxed, atoms and cell together. These energies come from a learned interatomic potential, not from DFT, and are for static structures at zero pressure.

Framework F2 was taken from state S8. In its cell of 52 atoms, Mn and Sn share sites, which gives 6 arrangements. With the shared sites taken as alike it has space group P1, and 1 symmetry operations map the cell on itself. Symmetry leaves 6 distinct ones, and all were relaxed.

The mean cell, in Å and degrees: a 6.765, b 8.629, c 12.101, α 87.1, β 73.9, γ 84.4
Its other atoms, in fractional coordinates:
N 0.768 0.742 0.498
N 0.128 0.920 0.719
N 0.657 0.074 0.679
N 0.230 0.255 0.504
N 0.922 0.067 0.225
N 0.318 0.920 0.334
N 0.265 0.251 0.006
N 0.588 0.443 0.273
N 0.196 0.593 0.174
N 0.743 0.760 0.002
N 0.402 0.550 0.722
N 0.797 0.418 0.846
O 0.429 0.793 0.335
O 0.001 0.034 0.127
O 0.395 0.183 0.476
O 0.137 0.296 0.606
O 0.957 0.191 0.268
O 0.549 0.200 0.674
O 0.635 0.847 0.514
O 0.044 0.792 0.738
O 0.835 0.056 0.623
O 0.571 0.966 0.745
O 0.248 0.948 0.629
O 0.836 0.672 0.403
O 0.856 0.691 0.575
O 0.082 0.014 0.801
O 0.145 0.937 0.395
O 0.126 0.297 0.431
O 0.797 0.983 0.293
O 0.398 0.026 0.263
O 0.905 0.292 0.854
O 0.471 0.521 0.623
O 0.882 0.660 0.983
O 0.675 0.830 0.098
O 0.442 0.672 0.765
O 0.081 0.717 0.169
O 0.128 0.354 0.026
O 0.558 0.318 0.230
O 0.370 0.578 0.114
O 0.117 0.487 0.246
O 0.725 0.522 0.209
O 0.325 0.178 0.913
O 0.367 0.205 0.079
O 0.494 0.483 0.367
O 0.631 0.447 0.912
O 0.646 0.809 0.928
O 0.281 0.465 0.792
O 0.873 0.512 0.764
The shared sites:
1 0.222 0.233 0.761
2 0.738 0.743 0.752
3 0.755 0.754 0.251
4 0.256 0.256 0.254

Each line gives the elements on the shared sites in that order, the space group before relaxing if it isn't P1, the number of arrangements that symmetry makes the same as this one, the relaxed volume in Å³/atom, and the energy in meV per atom above the lowest state of MnSnN6O18 that the search found. 

Mn Sn Sn Mn, ×1, 12.92, +16.1
Mn Mn Sn Sn, ×1, 12.89, +43.2
Mn Sn Mn Sn, ×1, 12.98, +4.9
Sn Mn Sn Mn, ×1, 13.06, +5.6
Sn Sn Mn Mn, ×1, 12.97, +46.9
Sn Mn Mn Sn, ×1, 13.12, +15.5

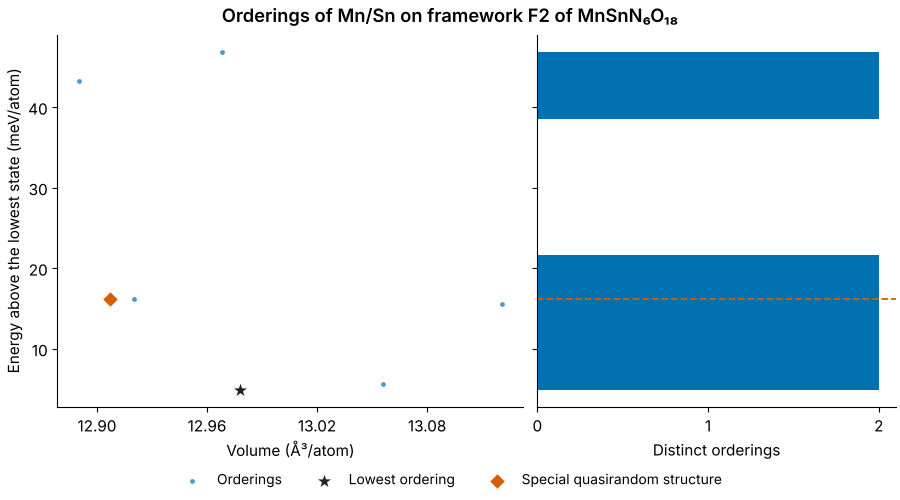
The 6 distinct orderings of Mn/Sn in the 52-atom cell of framework F2 lie from +4.9 to +46.9 meV/atom once relaxed. The special quasirandom structure lies at +16.1. The mean over all arrangements is +22.0.
